# The vibrations of Mg2SbP3O12

The nominal charges in Mg2SbP3O12 are Mg +2, Sb +5, P +5 and O -2. These are the harmonic vibrations of its low states, in a learned interatomic potential.

## S1, at 0.0 meV/atom

Harmonic phonons, in a supercell of 108 atoms: the mean frequency is 15.61 THz and the highest 39.50 THz.
At the few wave vectors tested for instability, no mode lies below 0.3i THz.
On the mesh, 0.1% of the modes came out below 0.3i THz. Imaginary modes count as real in what follows.
The zero-point energy is 96.8 meV/atom. The vibrational free energy is 78.3 meV/atom at 300 K and -86.6 at 900 K, with entropies of 1.70 and 4.35 k per atom.

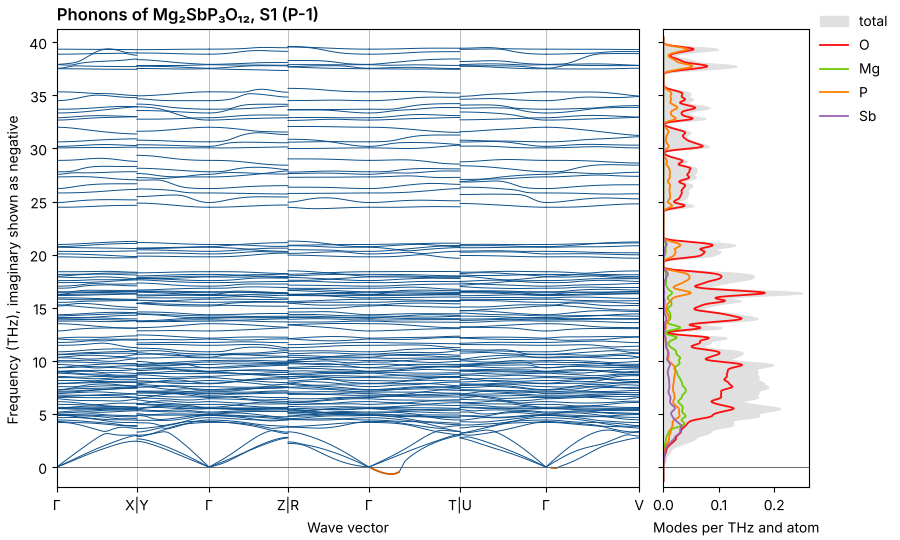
The phonon dispersion of S1, the lowest state, and its density of states by element, from finite displacements in a supercell of 1152 atoms in the learned potential, with no splitting of longitudinal and transverse optical modes at Γ. A branch dips to 0.66i THz, but only where it is interpolated: at the wave vectors that the supercell holds, none is imaginary. The top tenth of the frequency range, which ends near 39.7 THz, is 59% O and 41% P by kinetic energy, and the lowest 15% of the modes are 47% O, 19% Mg, 19% Sb and 15% P.

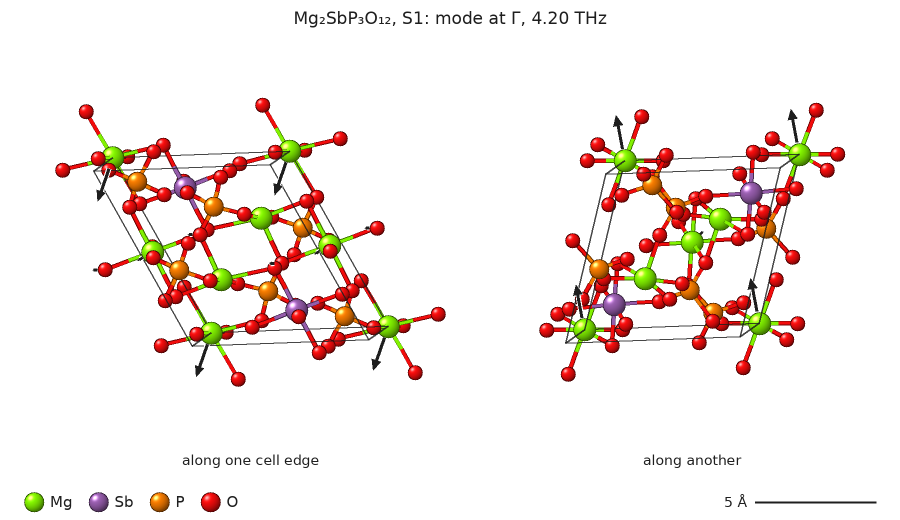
The lowest optical mode at Γ, in S1: 4.20 THz (140 cm⁻¹). By kinetic energy it is 70% Mg, 14% Sb and 11% O. The arrows give the atoms' displacements, much enlarged and seen along two edges of the cell. Those under 15% of the largest are left out.

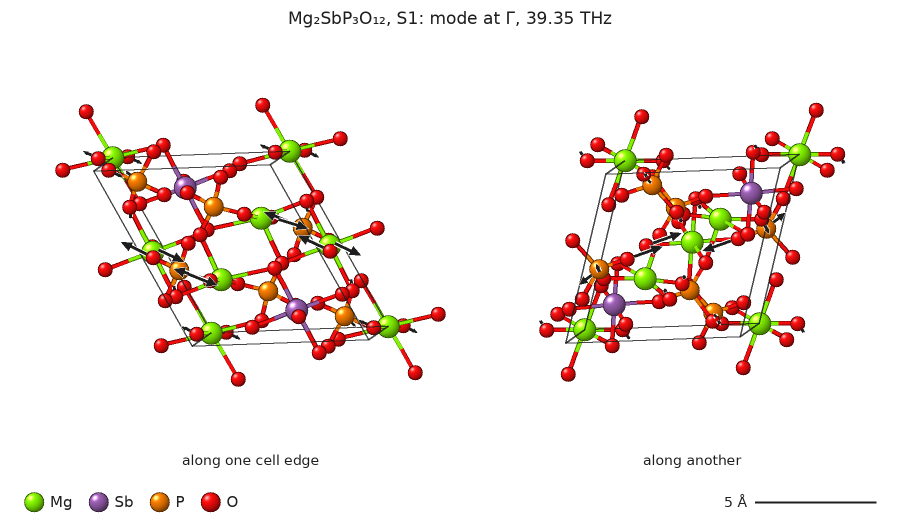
The highest mode at Γ, in S1: 39.35 THz (1313 cm⁻¹). By kinetic energy it is 55% O and 45% P. The arrows give the atoms' displacements, much enlarged and seen along two edges of the cell. Those under 15% of the largest are left out.

## S2, at +0.2 meV/atom

Harmonic phonons, in a supercell of 72 atoms: the mean frequency is 15.61 THz and the highest 39.60 THz.
This small supercell only interpolates most wave vectors, so imaginary modes in it are weak evidence of instability. They came out at q = (0, 0.5, 0.5), 1.76i THz (its cell is too large to follow); q = (0, 0.5, 0), 1.63i THz (its cell is too large to follow); q = (0.5, 0, 0), 1.09i THz (its cell is too large to follow).
On the mesh, 0.4% of the modes came out below 0.3i THz. Imaginary modes count as real in what follows.
The zero-point energy is 96.9 meV/atom. The vibrational free energy is 75.9 meV/atom at 300 K and -94.9 at 900 K, with entropies of 1.82 and 4.47 k per atom.

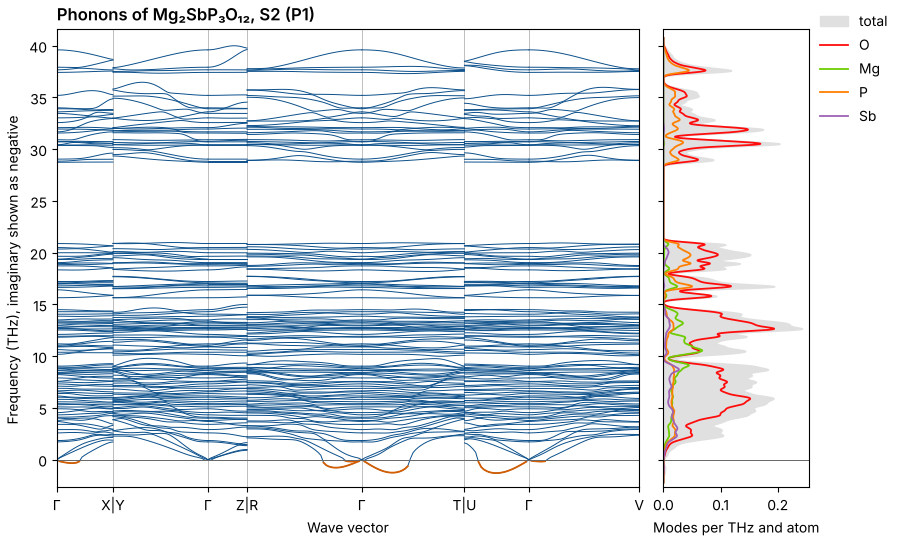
The phonon dispersion of S2, at +0.2 meV/atom, and its density of states by element, from finite displacements in a supercell of 576 atoms in the learned potential, with no splitting of longitudinal and transverse optical modes at Γ. A branch dips to 1.30i THz, but only where it is interpolated: at the wave vectors that the supercell holds, none is imaginary. The search's smaller supercell had given 1.76i THz at q = (0, 0.5, 0.5), which this one doesn't bear out. The top tenth of the frequency range, which ends near 39.9 THz, is 62% O and 38% P by kinetic energy, and the lowest 15% of the modes are 58% O, 16% Sb and 15% P.

## S3, at +0.5 meV/atom

Harmonic phonons, in a supercell of 72 atoms: the mean frequency is 15.49 THz and the highest 38.67 THz.
This small supercell only interpolates most wave vectors, so imaginary modes in it are weak evidence of instability. They came out at q = (0, 0, 0.5), 0.91i THz (its cell is too large to follow).
On the mesh, 0.1% of the modes came out below 0.3i THz. Imaginary modes count as real in what follows.
The zero-point energy is 96.1 meV/atom. The vibrational free energy is 75.5 meV/atom at 300 K and -94.9 at 900 K, with entropies of 1.81 and 4.46 k per atom.

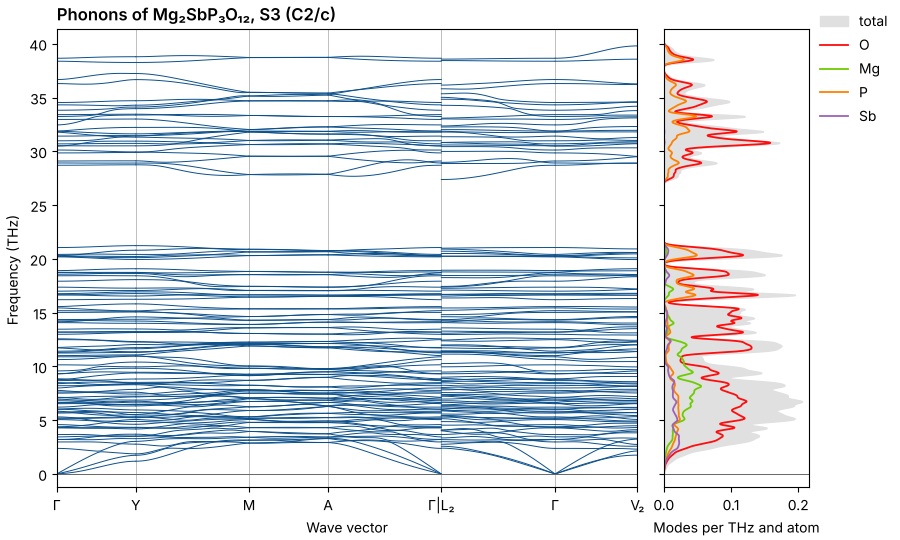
The phonon dispersion of S3, at +0.5 meV/atom, and its density of states by element, from finite displacements in a supercell of 576 atoms in the learned potential, with no splitting of longitudinal and transverse optical modes at Γ. No branch is imaginary. The search's smaller supercell had given 0.91i THz at q = (0, 0, 0.5), which this one doesn't bear out. The top tenth of the frequency range, which ends near 39.8 THz, is 64% O and 36% P by kinetic energy, and the lowest 15% of the modes are 60% O and 15% Sb.
